# Adsorption of small molecules: CsPoF3, polymorph S39

The nominal charges in CsPoF3 are Cs +1, Po +2 and F -1.

## Set-up

The slabs are cut from polymorph S39, as DFT relaxed it. Its indices are those of the surface energies.

The adsorption energy is E = E_both − E_slab − E_molecule, which is negative where the molecule binds. It bears on how the crystal takes to air, and on its use as a sensor or a catalyst.

The face is (001), on its best cut. It is the upper side of the (001) slab, whose other side differs and isn't searched. It is in a slab of 40 atoms whose surface cell is 7.82 by 8.69 Å at 106.0°, with one molecule in it. The sites are searched in PET-MAD, an open machine-learned potential trained on r²SCAN, with the D3 dispersion correction added. In each try the molecule is turned at random, lowered at a random place until it touches, and relaxed together with 12 of the slab's atoms. Those over 4 Å under the top are held. Water is also started split, as OH and H. A molecule counts as split if its own bonds have changed. After each try the molecule is taken away and the face relaxed again. If that lies over 0.05 eV under the clean face, the molecule has also set off a change of the face, and E_slab is the changed face's energy. A try doesn't count if it gains over 6 eV, if it only swaps an H with the slab, or if the molecule or a piece of it ends over 4.5 Å from the slab.

## The search

PET-MAD returned −182.1037 eV for the clean slab, and the following for the molecules alone.

| Molecule | Energy (eV) | Bonds (Å) |
| --- | --- | --- |
| H₂O | −15.3019 | O–H 0.96, O–H 0.96 |
| CO₂ | −24.7570 | C–O 1.16, C–O 1.16 |
| CO | −16.0395 | O–C 1.13 |
| NH₃ | −20.7768 | N–H 1.01, N–H 1.01, N–H 1.01 |

### H₂O

The contacts are the shortest distance from each of the molecule's elements to the slab, and name the molecule's atom first. The height is its mean above the face's outermost atom.

| Started | Ended | Energy (eV) | E_slab (eV) | Adsorption energy (eV) | Its bonds (Å) | Closest contacts (Å) | Height (Å) | Face's largest move (Å) | Counts |
| --- | --- | --- | --- | --- | --- | --- | --- | --- | --- |
| split | whole | −198.0868 | −182.1037 | −0.681 | O–H 0.97, O–H 0.97 | H–F 1.88, O–F 2.81 | −0.93 | 0.25 | yes |
| whole | whole | −198.0493 | −182.1037 | −0.644 | O–H 0.96, O–H 0.98 | H–F 1.67, O–F 2.64 | −0.69 | 0.48 | yes |
| whole | whole | −198.0132 | −182.1037 | −0.608 | O–H 0.96, O–H 0.97 | H–F 1.77, O–F 2.70 | −0.54 | 0.33 | yes |
| whole | whole | −197.9919 | −182.1037 | −0.586 | O–H 0.96, O–H 0.98 | H–F 1.66, O–F 2.61 | 0.40 | 0.10 | yes |
| whole | whole | −197.9915 | −182.1037 | −0.586 | O–H 0.96, O–H 0.98 | H–F 1.67, O–F 2.61 | 0.41 | 0.12 | yes |
| split | whole | −197.9690 | −182.1037 | −0.563 | O–H 0.96, O–H 0.98 | H–F 1.71, O–F 2.64 | 0.10 | 0.14 | yes |
| whole | whole | −197.9643 | −182.1037 | −0.559 | O–H 0.96, O–H 0.98 | H–F 1.71, O–F 2.64 | 0.16 | 0.13 | yes |
| split | whole | −197.9441 | −182.1037 | −0.538 | O–H 0.96, O–H 0.98 | H–F 1.69, O–F 2.63 | 0.26 | 0.14 | yes |
| whole | whole | −197.9361 | −182.1037 | −0.530 | O–H 0.96, O–H 0.97 | H–F 1.93, O–F 2.81 | 0.07 | 0.13 | yes |
| split | whole | −197.9201 | −182.1037 | −0.514 | O–H 0.96, O–H 0.97 | H–F 1.73, O–F 2.65 | 0.62 | 0.10 | yes |
| split | whole | −197.9088 | −182.1037 | −0.503 | O–H 0.96, O–H 0.97 | H–F 1.77, O–F 2.72 | −0.31 | 0.44 | yes |
| split | whole | −197.9015 | −182.1037 | −0.496 | O–H 0.96, O–H 0.97 | H–F 1.73, O–F 2.70 | −0.73 | 0.09 | yes |
| whole | whole | −197.8996 | −182.1037 | −0.494 | O–H 0.96, O–H 0.97 | H–F 1.76, O–F 2.67 | −0.94 | 0.10 | yes |
| whole | whole | −197.8937 | −182.1037 | −0.488 | O–H 0.96, O–H 0.97 | H–F 1.73, O–F 2.65 | 0.72 | 0.12 | yes |
| whole | whole | −197.8794 | −182.1037 | −0.474 | O–H 0.96, O–H 0.97 | H–F 1.83, O–F 2.78 | −0.52 | 0.18 | yes |
| split | whole | −197.8663 | −182.1037 | −0.461 | O–H 0.96, O–H 0.97 | H–F 1.76, O–F 2.73 | −0.58 | 0.18 | yes |
| whole | whole | −197.6522 | −182.1037 | −0.247 | O–H 0.96, O–H 0.96 | O–Cs 3.14, H–Cs 3.53 | 2.58 | 0.04 | yes |
| whole | whole | −197.6272 | −182.1037 | −0.221 | O–H 0.96, O–H 0.96 | O–Cs 3.22, H–Cs 3.81 | 2.78 | 0.03 | yes |
| whole | whole | −197.6244 | −182.1037 | −0.219 | O–H 0.96, O–H 0.96 | O–Cs 3.26, H–Cs 3.85 | 3.05 | 0.05 | yes |
| whole | whole | −197.6152 | −182.1037 | −0.210 | O–H 0.96, O–H 0.96 | O–Cs 3.20, H–Cs 3.67 | 3.22 | 0.04 | yes |
| whole | whole | −197.6068 | −182.1037 | −0.201 | O–H 0.96, O–H 0.96 | O–Cs 3.18, H–Cs 3.67 | 3.36 | 0.05 | yes |
| split | split | −197.5038 | −182.1037 | −0.098 | O–H 0.97 | H–F 0.96, O–Po 2.14 | −1.25 | 2.92 | yes |
| split | split | −195.7028 | −182.1037 | 1.703 | O–H 0.96 | H–F 0.96, O–Cs 2.71 | 0.49 | 2.86 | yes |
| split | split | −195.1784 | −182.1037 | 2.227 | O–H 0.96 | H–F 0.98, O–Cs 2.63 | 0.52 | 1.16 | yes |
| split | split | −195.1225 | −182.1037 | 2.283 | O–H 0.96 | H–F 0.98, O–Cs 2.61 | 1.20 | 1.11 | yes |
| split | split | −192.3452 | −182.1037 | 5.060 | O–H 1.05 | H–F 2.21, O–F 2.56 | 0.42 | 1.11 | yes, though still falling |
| split | split | −191.9383 | −182.1037 | 5.467 | O–H 0.97 | H–Cs 2.00, O–Cs 2.37 | 0.06 | 0.57 | yes, though still falling |
| split | split | −190.5736 | −182.1037 | 6.832 | O–H 0.98 | H–F 2.13, O–Cs 3.83 | 1.12 | 0.07 | yes, though still falling |

### CO₂

| Started | Ended | Energy (eV) | E_slab (eV) | Adsorption energy (eV) | Its bonds (Å) | Closest contacts (Å) | Height (Å) | Face's largest move (Å) | Counts |
| --- | --- | --- | --- | --- | --- | --- | --- | --- | --- |
| whole | whole | −207.3885 | −182.1037 | −0.528 | C–O 1.16, C–O 1.16 | C–F 2.73, O–F 2.89 | 0.39 | 0.12 | yes |
| whole | whole | −207.3812 | −182.1037 | −0.520 | C–O 1.16, C–O 1.16 | C–F 2.69, O–F 2.89 | 0.35 | 0.12 | yes |
| whole | whole | −207.3626 | −182.1037 | −0.502 | C–O 1.16, C–O 1.16 | C–F 3.12, O–F 3.29 | 1.03 | 0.10 | yes |
| whole | whole | −207.3606 | −182.1037 | −0.500 | C–O 1.16, C–O 1.16 | C–F 3.15, O–Cs 3.32 | 1.01 | 0.13 | yes |
| whole | whole | −207.2215 | −182.1037 | −0.361 | C–O 1.16, C–O 1.16 | O–Cs 3.31, C–F 3.93 | 2.09 | 0.10 | yes |
| whole | whole | −207.2165 | −182.1037 | −0.356 | C–O 1.16, C–O 1.16 | O–F 2.91, C–F 3.12 | 0.51 | 0.11 | yes |
| whole | whole | −207.2138 | −182.1037 | −0.353 | C–O 1.16, C–O 1.16 | O–Cs 3.43, C–F 4.10 | 1.90 | 0.08 | yes |
| whole | whole | −207.1969 | −182.1037 | −0.336 | C–O 1.16, C–O 1.16 | O–Cs 3.42, C–F 4.02 | 1.89 | 0.07 | yes |
| whole | whole | −207.1873 | −182.1037 | −0.327 | C–O 1.16, C–O 1.16 | O–Cs 3.30, C–F 3.83 | 1.65 | 0.06 | yes |
| whole | whole | −207.1331 | −182.1037 | −0.272 | C–O 1.16, C–O 1.16 | O–Cs 3.61, C–Cs 3.87 | 3.53 | 0.07 | yes |
| whole | whole | −207.1258 | −182.1037 | −0.265 | C–O 1.16, C–O 1.17 | O–Cs 3.70, C–Cs 4.02 | 3.63 | 0.09 | yes |
| whole | whole | −207.1203 | −182.1037 | −0.260 | C–O 1.16, C–O 1.17 | O–Cs 3.87, C–Cs 4.14 | 3.55 | 0.09 | yes |
| whole | whole | −207.1079 | −182.1037 | −0.247 | C–O 1.16, C–O 1.17 | O–Cs 3.49, C–Cs 4.39 | 3.26 | 0.14 | yes |
| whole | whole | −207.0903 | −182.1037 | −0.230 | C–O 1.16, C–O 1.17 | O–Cs 3.63, C–Cs 4.73 | 3.95 | 0.04 | yes |

### CO

| Started | Ended | Energy (eV) | E_slab (eV) | Adsorption energy (eV) | Its bonds (Å) | Closest contacts (Å) | Height (Å) | Face's largest move (Å) | Counts |
| --- | --- | --- | --- | --- | --- | --- | --- | --- | --- |
| whole | whole | −198.3287 | −182.1037 | −0.185 | O–C 1.12 | C–F 2.73, O–F 3.01 | 0.38 | 0.06 | yes |
| whole | whole | −198.3285 | −182.1037 | −0.185 | O–C 1.12 | C–F 2.83, O–F 3.09 | 0.02 | 0.14 | yes |
| whole | whole | −198.3282 | −182.1037 | −0.185 | O–C 1.13 | C–F 2.79, O–F 3.06 | 0.41 | 0.07 | yes |
| whole | whole | −198.3264 | −182.1037 | −0.183 | O–C 1.12 | C–F 2.87, O–F 3.10 | 0.36 | 0.09 | yes |
| whole | whole | −198.2969 | −182.1037 | −0.154 | O–C 1.13 | C–F 2.78, O–F 3.18 | 0.56 | 0.05 | yes |
| whole | whole | −198.2966 | −182.1037 | −0.153 | O–C 1.13 | C–F 3.09, O–F 3.40 | 0.95 | 0.04 | yes |
| whole | whole | −198.2915 | −182.1037 | −0.148 | O–C 1.13 | C–F 2.81, O–F 2.99 | 0.55 | 0.08 | yes |
| whole | whole | −198.2907 | −182.1037 | −0.148 | O–C 1.12 | O–F 3.09, C–F 3.24 | 1.13 | 0.04 | yes |
| whole | whole | −198.2789 | −182.1037 | −0.136 | O–C 1.13 | O–Cs 5.19, C–Cs 6.31 | 3.93 | 0.06 | no: it left the face |
| whole | whole | −198.2481 | −182.1037 | −0.105 | O–C 1.13 | C–F 2.84, O–F 3.24 | 0.32 | 0.13 | yes |
| whole | whole | −198.1730 | −182.1037 | −0.030 | O–C 1.13 | O–Cs 4.55, C–Cs 5.66 | 4.02 | 0.11 | no: it left the face |
| whole | whole | −198.1254 | −182.1037 | 0.018 | O–C 1.13 | C–Cs 3.88, O–Cs 4.50 | 3.10 | 0.12 | yes |
| whole | whole | −198.1110 | −182.1037 | 0.032 | O–C 1.13 | C–Cs 3.60, O–Cs 4.48 | 3.82 | 0.09 | yes |
| whole | whole | −198.1104 | −182.1037 | 0.033 | O–C 1.13 | C–Cs 4.15, O–Cs 4.23 | 3.80 | 0.07 | yes |

### NH₃

| Started | Ended | Energy (eV) | E_slab (eV) | Adsorption energy (eV) | Its bonds (Å) | Closest contacts (Å) | Height (Å) | Face's largest move (Å) | Counts |
| --- | --- | --- | --- | --- | --- | --- | --- | --- | --- |
| whole | whole | −203.2804 | −182.1037 | −0.400 | N–H 1.01, N–H 1.01, N–H 1.02 | H–F 1.89, N–F 2.85 | 0.39 | 0.23 | yes |
| whole | whole | −203.2566 | −182.1037 | −0.376 | N–H 1.01, N–H 1.01, N–H 1.02 | H–F 2.03, N–F 3.03 | −0.52 | 0.07 | yes |
| whole | whole | −203.2475 | −182.1037 | −0.367 | N–H 1.01, N–H 1.01, N–H 1.01 | H–F 2.41, N–F 3.08 | 0.62 | 0.05 | yes |
| whole | whole | −203.2421 | −182.1037 | −0.362 | N–H 1.01, N–H 1.01, N–H 1.02 | H–F 2.06, N–F 2.96 | 0.98 | 0.08 | yes |
| whole | whole | −203.2396 | −182.1037 | −0.359 | N–H 1.01, N–H 1.01, N–H 1.02 | H–F 2.03, N–F 2.94 | 1.08 | 0.08 | yes |
| whole | whole | −203.2383 | −182.1037 | −0.358 | N–H 1.01, N–H 1.01, N–H 1.02 | H–F 1.90, N–F 2.85 | 0.77 | 0.09 | yes |
| whole | whole | −203.2273 | −182.1037 | −0.347 | N–H 1.01, N–H 1.01, N–H 1.02 | H–F 1.88, N–F 2.85 | 0.84 | 0.06 | yes |
| whole | whole | −203.2180 | −182.1037 | −0.337 | N–H 1.01, N–H 1.01, N–H 1.02 | H–F 1.92, N–F 2.93 | 0.43 | 0.29 | yes |
| whole | whole | −203.1369 | −182.1037 | −0.256 | N–H 1.01, N–H 1.01, N–H 1.01 | H–F 2.04, N–F 2.94 | 0.01 | 0.14 | yes |
| whole | whole | −203.0702 | −182.1037 | −0.190 | N–H 1.01, N–H 1.01, N–H 1.01 | H–F 2.11, N–F 3.11 | 0.95 | 0.08 | yes |
| whole | whole | −203.0453 | −182.1037 | −0.165 | N–H 1.01, N–H 1.01, N–H 1.01 | N–Cs 3.38, H–Cs 3.68 | 3.03 | 0.07 | yes |
| whole | whole | −203.0073 | −182.1037 | −0.127 | N–H 1.01, N–H 1.01, N–H 1.01 | N–Cs 3.33, H–Cs 3.57 | 3.12 | 0.06 | yes |
| whole | whole | −202.9099 | −182.1037 | −0.029 | N–H 1.01, N–H 1.01, N–H 1.01 | H–Cs 3.27, N–Cs 3.72 | 2.47 | 0.08 | yes |
| whole | whole | −202.8661 | −182.1037 | 0.014 | N–H 1.01, N–H 1.01, N–H 1.01 | H–Cs 3.41, N–Cs 3.69 | 3.21 | 0.04 | yes |

For the most strongly bound try, H₂O, E = −198.0868 − (−182.1037) − (−15.3019) = −0.681 eV. The whole search took 4 minutes on a machine with 60 CPU cores.

## The check in DFT

These lowest tries are run as they are in r²SCAN+rVV10, with a dipole correction, a 600 eV cutoff and a 3×3×1 mesh. Forces remain, since DFT relaxes nothing here and the held atoms never moved. For the clean slab VASP printed:

```
       N       E                     dE             d eps       ncg     rms          rms(c)
DAV:   1    -0.843291399841E+03   -0.84329E+03   -0.74660E+00  3432   0.173E+01    0.391E+00
DAV:   2    -0.843219955433E+03    0.71444E-01   -0.73548E-01  4032   0.592E+00    0.285E+00
DAV:   3    -0.843211372853E+03    0.85826E-02   -0.15801E-01  4192   0.223E+00    0.134E+00
DAV:   4    -0.843212297673E+03   -0.92482E-03   -0.56122E-02  4024   0.183E+00    0.737E-01
DAV:   5    -0.843210045565E+03    0.22521E-02   -0.59642E-03  3960   0.593E-01    0.237E-01
DAV:   6    -0.843209904671E+03    0.14089E-03   -0.40498E-03  3864   0.370E-01    0.153E-01
DAV:   7    -0.843209971915E+03   -0.67244E-04   -0.31615E-04  2824   0.120E-01    0.641E-02
DAV:   8    -0.843209990241E+03   -0.18326E-04   -0.27022E-05  1648   0.732E-02
   1 F= -.84320999E+03 E0= -.84320999E+03  d E =-.271491E-32

  FREE ENERGIE OF THE ION-ELECTRON SYSTEM (eV)
  ---------------------------------------------------
  free  energy   TOTEN  =      -843.20999024 eV

  energy  without entropy=     -843.20999024  energy(sigma->0) =     -843.20999024

 dipolmoment           0.000000      0.000000     -0.023779 electrons x Angstroem
```

With H₂O:

```
       N       E                     dE             d eps       ncg     rms          rms(c)
DAV:   1    -0.859029893796E+03   -0.85903E+03   -0.75752E+00  3504   0.171E+01    0.390E+00
DAV:   2    -0.858966315837E+03    0.63578E-01   -0.77733E-01  4272   0.582E+00    0.288E+00
DAV:   3    -0.858955431653E+03    0.10884E-01   -0.12777E-01  4376   0.193E+00    0.169E+00
DAV:   4    -0.858955241988E+03    0.18966E-03   -0.35125E-02  4248   0.134E+00    0.783E-01
DAV:   5    -0.858953969452E+03    0.12725E-02   -0.60864E-03  4240   0.552E-01    0.110E-01
DAV:   6    -0.858954154967E+03   -0.18551E-03   -0.18978E-03  3952   0.228E-01    0.112E-01
DAV:   7    -0.858954175128E+03   -0.20161E-04   -0.66093E-05  1792   0.735E-02
   1 F= -.85895418E+03 E0= -.85895418E+03  d E =-.239474E-16

  FREE ENERGIE OF THE ION-ELECTRON SYSTEM (eV)
  ---------------------------------------------------
  free  energy   TOTEN  =      -858.95417513 eV

  energy  without entropy=     -858.95417513  energy(sigma->0) =     -858.95417513

 dipolmoment           0.000000      0.000000      0.220646 electrons x Angstroem

 POSITION                                       TOTAL-FORCE (eV/Angst)
 -----------------------------------------------------------------------------------
      4.23883      8.10695     22.06975         0.012861      0.019196     -0.013080
      2.69133      8.27666     21.84720        -0.045210      0.071201     -0.055197
      3.36349      7.77173     22.32491         0.064712     -0.068924      0.079272
      4.31737      7.36852     10.40386         0.009366      0.097678      0.008898
      0.23840      4.89324     10.14725         0.067705      0.004034     -0.036906
      5.34354      4.06055     10.31572        -0.013290     -0.039783     -0.007786
     -0.80305      8.17106     10.19993        -0.012094      0.058419      0.015825
      0.61723      2.25799     10.67594        -0.079267     -0.023124     -0.115234
      5.97782      1.49822     11.43464         0.046615     -0.005558     -0.049107
     -1.39037      5.89298     12.00513        -0.002528     -0.010686     -0.019438
      1.85782      0.23386     12.89385        -0.000336      0.003375     -0.009358
      0.79954      4.60509     12.89163        -0.020434      0.013233     -0.038754
     -0.00464      2.03573     13.19808         0.045902      0.019089     -0.036515
      4.44655      7.76371     13.34926        -0.003057      0.021174     -0.055482
      5.62049      3.76837     13.40357         0.060598      0.008824     -0.041413
      1.79000      4.91921     18.12046        -0.033254     -0.033348      0.177136
      3.00886      0.55970     18.12591        -0.236797      0.036919      0.156379
      0.74908      2.24126     18.31282         0.103270     -0.194256      0.241779
     -1.15697      4.12250     18.57566         0.065051      0.147418      0.144271
     -2.25027      8.05664     18.61074         0.239191      0.170712      0.267151
      0.05225      6.32327     19.59007         0.011671      0.100436      0.006017
      2.68683      2.73325     19.99784        -0.199695      0.025298      0.025405
      0.18529      2.09854     20.87779         0.185663      0.122537     -0.089317
     -1.79031      7.93375     21.39632         0.121228      0.048412     -0.107605
      3.42603      0.39307     21.09638        -0.185802     -0.023330     -0.083336
     -0.89945      4.60356     21.35710         0.120413     -0.060638     -0.061514
      1.89590      5.22913     21.25694        -0.125168     -0.113360     -0.093849
      6.02383      6.15772      8.56471        -0.000376      0.000314      0.000479
      1.66443      7.16509     11.67311         0.005122     -0.015572      0.054447
      3.15437      2.89212     11.91291        -0.010374     -0.008813      0.057048
      0.98387      0.18297     15.74564        -0.011394     -0.004052      0.030172
     -0.16039      4.10959     15.74837         0.028920      0.014003      0.017416
      5.55210      1.49210     19.38390         0.042120      0.010417     -0.055491
      4.46163      5.67747     19.94226         0.088907      0.000089     -0.040285
      0.31901      6.76783     23.01210        -0.046215     -0.009023     -0.001653
      0.06528      0.36386     11.68840         0.019144     -0.146942      0.126267
     -0.83450      3.91569     11.70198        -0.097383      0.047627      0.140751
      5.13917      1.25750     14.88800         0.036140      0.003390      0.086768
      4.00153      5.49734     14.90554        -0.000502     -0.001024      0.007289
      2.22069      7.21348     16.59988        -0.010027     -0.117350     -0.027828
      3.51117      3.08173     16.60965        -0.127058      0.102868     -0.141136
      0.56868      4.34848     19.84405        -0.072395      0.010310     -0.207393
      1.61781      0.82102     19.81695        -0.041943     -0.281188     -0.255093
 -----------------------------------------------------------------------------------
    total drift:                                0.000950      0.019270     -0.062821
```

For H₂O alone:

```
  FREE ENERGIE OF THE ION-ELECTRON SYSTEM (eV)
  ---------------------------------------------------
  free  energy   TOTEN  =       -15.06444121 eV

  energy  without entropy=      -15.06444121  energy(sigma->0) =      -15.06444121
```

So E = −858.9542 − (−843.2100) − (−15.0644) = −0.680 eV, against PET-MAD's −0.681. The largest force on the molecule's atoms is 0.12 eV/Å.

With CO₂:

```
       N       E                     dE             d eps       ncg     rms          rms(c)
DAV:   1    -0.868872241987E+03   -0.86887E+03   -0.77480E+00  3504   0.175E+01    0.394E+00
DAV:   2    -0.868805328101E+03    0.66914E-01   -0.75343E-01  4360   0.578E+00    0.279E+00
DAV:   3    -0.868798359426E+03    0.69687E-02   -0.21465E-01  4368   0.267E+00    0.107E+00
DAV:   4    -0.868794827637E+03    0.35318E-02   -0.70950E-02  4288   0.196E+00    0.757E-01
DAV:   5    -0.868794052581E+03    0.77506E-03   -0.49702E-03  4120   0.486E-01    0.306E-01
DAV:   6    -0.868794040019E+03    0.12562E-04   -0.20254E-03  3896   0.284E-01    0.175E-01
DAV:   7    -0.868794102479E+03   -0.62460E-04   -0.25981E-04  3056   0.118E-01    0.287E-02
DAV:   8    -0.868794110318E+03   -0.78394E-05   -0.32140E-05  1784   0.675E-02
   1 F= -.86879411E+03 E0= -.86879411E+03  d E =-.410767E-43

  FREE ENERGIE OF THE ION-ELECTRON SYSTEM (eV)
  ---------------------------------------------------
  free  energy   TOTEN  =      -868.79411032 eV

  energy  without entropy=     -868.79411032  energy(sigma->0) =     -868.79411032

 dipolmoment           0.000000      0.000000     -0.003041 electrons x Angstroem

 POSITION                                       TOTAL-FORCE (eV/Angst)
 -----------------------------------------------------------------------------------
      6.64177      2.74039     23.36021        -0.037986      0.072653     -0.116553
      5.81931      2.08246     22.87801        -0.091425     -0.107139     -0.038261
     -0.38873      3.39424     23.90358         0.164925      0.051274      0.125026
      4.31737      7.36852     10.40386         0.007366      0.098317      0.009655
      0.23840      4.89324     10.14725         0.069174      0.004295     -0.033209
      5.34354      4.06055     10.31572        -0.014677     -0.040845     -0.005362
     -0.80305      8.17106     10.19993        -0.010954      0.059382      0.017363
      0.61723      2.25799     10.67594        -0.077962     -0.020445     -0.113476
      5.97782      1.49822     11.43464         0.045263     -0.003832     -0.047960
     -1.39037      5.89298     12.00513        -0.001439     -0.012850     -0.018520
      1.85782      0.23386     12.89385        -0.000501      0.004250     -0.012574
      0.79954      4.60509     12.89163        -0.017943      0.014383     -0.037168
     -0.00464      2.03573     13.19808         0.045083      0.022282     -0.035075
      4.44655      7.76371     13.34926        -0.005915      0.024000     -0.055822
      5.62049      3.76837     13.40357         0.058655      0.004529     -0.037373
      1.79000      4.91921     18.12046        -0.056145     -0.116114      0.231127
      3.00886      0.55970     18.12591        -0.213982     -0.000141      0.344173
      0.74908      2.24126     18.31282         0.005066     -0.012129      0.429658
     -1.15697      4.12250     18.57566         0.208097      0.017211      0.192170
     -2.25027      8.05664     18.61074         0.204091      0.136225      0.198189
      0.05668      6.28476     19.57677        -0.026283      0.106047      0.086948
      2.70203      2.73848     20.00384        -0.199957     -0.017190      0.061740
      0.26243      2.10787     20.97841         0.140113      0.092109     -0.052920
     -1.82441      7.84331     21.29795         0.110123      0.080933     -0.002041
      3.29399      0.32901     21.17592        -0.171297      0.009710     -0.069487
     -0.94880      4.51583     21.30414         0.001435     -0.013191      0.132541
      1.90282      5.25809     21.23734        -0.116174     -0.054425      0.026025
      6.02383      6.15772      8.56471        -0.000549      0.001021     -0.010153
      1.66443      7.16509     11.67311         0.004805     -0.013928      0.053150
      3.15437      2.89212     11.91291        -0.010661     -0.009631      0.057520
      0.98387      0.18297     15.74564        -0.012888      0.012434      0.049786
     -0.16039      4.10959     15.74837         0.014892     -0.005652     -0.001294
      5.51533      1.42795     19.66145         0.025315      0.017957     -0.166368
      4.47338      5.66493     19.82722         0.079370     -0.022141     -0.115636
      0.13329      6.66368     22.98798        -0.020526      0.011844     -0.092652
      0.06528      0.36386     11.68840         0.020518     -0.148483      0.125043
     -0.83450      3.91569     11.70198        -0.096504      0.039440      0.133093
      5.13917      1.25750     14.88800         0.035278      0.001280      0.084133
      4.00153      5.49734     14.90554         0.003281     -0.001037      0.010013
      2.22069      7.21348     16.59988        -0.001568     -0.005998     -0.014007
      3.51117      3.08173     16.60965        -0.031366     -0.009071     -0.053944
      0.58680      4.31208     19.82359        -0.014486      0.007176     -0.611283
      1.61320      0.79212     19.84564        -0.011664     -0.274507     -0.626214
 -----------------------------------------------------------------------------------
    total drift:                               -0.005258     -0.004476     -0.021797
```

For CO₂ alone:

```
  FREE ENERGIE OF THE ION-ELECTRON SYSTEM (eV)
  ---------------------------------------------------
  free  energy   TOTEN  =       -25.19075556 eV

  energy  without entropy=      -25.19075556  energy(sigma->0) =      -25.19075556
```

So E = −868.7941 − (−843.2100) − (−25.1908) = −0.393 eV, against PET-MAD's −0.528. The largest force on the molecule's atoms is 0.21 eV/Å.

With NH₃:

```
       N       E                     dE             d eps       ncg     rms          rms(c)
DAV:   1    -0.863899251433E+03   -0.86390E+03   -0.76211E+00  3504   0.171E+01    0.392E+00
DAV:   2    -0.863832581963E+03    0.66669E-01   -0.71919E-01  4216   0.566E+00    0.284E+00
DAV:   3    -0.863824349175E+03    0.82328E-02   -0.17435E-01  4304   0.231E+00    0.116E+00
DAV:   4    -0.863824204588E+03    0.14459E-03   -0.62803E-02  4192   0.186E+00    0.711E-01
DAV:   5    -0.863822503946E+03    0.17006E-02   -0.52728E-03  4200   0.538E-01    0.285E-01
DAV:   6    -0.863822361053E+03    0.14289E-03   -0.33267E-03  3952   0.331E-01    0.149E-01
DAV:   7    -0.863822451415E+03   -0.90362E-04   -0.26029E-04  2720   0.115E-01    0.288E-02
DAV:   8    -0.863822462494E+03   -0.11079E-04   -0.31577E-05  1720   0.633E-02
   1 F= -.86382246E+03 E0= -.86382246E+03  d E =-.264158E-52

  FREE ENERGIE OF THE ION-ELECTRON SYSTEM (eV)
  ---------------------------------------------------
  free  energy   TOTEN  =      -863.82246249 eV

  energy  without entropy=     -863.82246249  energy(sigma->0) =     -863.82246249

 dipolmoment           0.000000      0.000000      0.099440 electrons x Angstroem

 POSITION                                       TOTAL-FORCE (eV/Angst)
 -----------------------------------------------------------------------------------
      5.22913      1.50909     23.60832         0.112714      0.017682     -0.015078
      3.97940      1.22417     22.59778        -0.000868      0.001927     -0.035830
      3.76953      2.12415     23.93723        -0.034764      0.113166      0.022306
      4.23911      1.30283     23.57997        -0.063147     -0.114480      0.099213
      4.31737      7.36852     10.40386         0.008493      0.098451      0.010215
      0.23840      4.89324     10.14725         0.067616      0.003757     -0.035259
      5.34354      4.06055     10.31572        -0.013550     -0.040280     -0.005771
     -0.80305      8.17106     10.19993        -0.012216      0.059049      0.017711
      0.61723      2.25799     10.67594        -0.078966     -0.022279     -0.113590
      5.97782      1.49822     11.43464         0.046311     -0.005089     -0.048069
     -1.39037      5.89298     12.00513        -0.001820     -0.012208     -0.019128
      1.85782      0.23386     12.89385        -0.000476      0.003427     -0.010240
      0.79954      4.60509     12.89163        -0.019513      0.013891     -0.038611
     -0.00464      2.03573     13.19808         0.046223      0.020036     -0.036452
      4.44655      7.76371     13.34926        -0.004219      0.022681     -0.056375
      5.62049      3.76837     13.40357         0.060302      0.006658     -0.041894
      1.79000      4.91921     18.12046        -0.020318     -0.074424      0.198988
      3.00886      0.55970     18.12591        -0.221647      0.025267      0.178239
      0.74908      2.24126     18.31282         0.026800     -0.055243      0.269999
     -1.15697      4.12250     18.57566         0.174816      0.065073      0.221416
     -2.25027      8.05664     18.61074         0.157361      0.106693      0.139166
      0.04904      6.30691     19.56391        -0.009698      0.073049      0.033973
      2.69437      2.74384     20.02937        -0.173033      0.006087      0.071102
      0.21344      2.10990     20.92774         0.184118      0.086082     -0.117778
     -1.78250      7.87046     21.31309         0.138457      0.074936     -0.036414
      3.38379      0.31584     21.05097        -0.190600      0.004471     -0.054807
     -0.91491      4.57336     21.34075         0.085264     -0.013088      0.012378
      1.88905      5.27450     21.26411        -0.067230     -0.061112     -0.027626
      6.02383      6.15772      8.56471        -0.000636      0.000477     -0.008908
      1.66443      7.16509     11.67311         0.004398     -0.014919      0.053353
      3.15437      2.89212     11.91291        -0.010653     -0.009246      0.057061
      0.98387      0.18297     15.74564        -0.007131      0.005060      0.027493
     -0.16039      4.10959     15.74837         0.025772      0.006134      0.017189
      5.54957      1.45313     19.50264         0.022977      0.008333     -0.096233
      4.48264      5.66075     19.87707         0.080058      0.003265     -0.086890
      0.22040      6.78554     23.04368        -0.054392     -0.021455     -0.075416
      0.06528      0.36386     11.68840         0.018896     -0.148240      0.122483
     -0.83450      3.91569     11.70198        -0.098420      0.040677      0.136611
      5.13917      1.25750     14.88800         0.041416      0.005817      0.082105
      4.00153      5.49734     14.90554         0.005790     -0.000715      0.008224
      2.22069      7.21348     16.59988        -0.020166     -0.069372     -0.004568
      3.51117      3.08173     16.60965        -0.086129      0.042695     -0.083004
      0.57666      4.34183     19.84401        -0.104670      0.013749     -0.339104
      1.60216      0.80683     19.81952        -0.013518     -0.266438     -0.392178
 -----------------------------------------------------------------------------------
    total drift:                                0.008403      0.009012     -0.026074
```

For NH₃ alone:

```
  FREE ENERGIE OF THE ION-ELECTRON SYSTEM (eV)
  ---------------------------------------------------
  free  energy   TOTEN  =       -20.19720939 eV

  energy  without entropy=      -20.19720939  energy(sigma->0) =      -20.19720939
```

So E = −863.8225 − (−843.2100) − (−20.1972) = −0.415 eV, against PET-MAD's −0.400. The largest force on the molecule's atoms is 0.16 eV/Å.

With H₂O, split:

```
       N       E                     dE             d eps       ncg     rms          rms(c)
DAV:   1    -0.858396781265E+03   -0.85840E+03   -0.76455E+00  3520   0.171E+01    0.390E+00
DAV:   2    -0.858330662516E+03    0.66119E-01   -0.73351E-01  4224   0.585E+00    0.283E+00
DAV:   3    -0.858322498833E+03    0.81637E-02   -0.17847E-01  4336   0.237E+00    0.120E+00
DAV:   4    -0.858322570623E+03   -0.71790E-04   -0.63279E-02  4320   0.186E+00    0.722E-01
DAV:   5    -0.858320801947E+03    0.17687E-02   -0.53692E-03  4248   0.546E-01    0.279E-01
DAV:   6    -0.858320704986E+03    0.96961E-04   -0.33845E-03  4040   0.337E-01    0.147E-01
DAV:   7    -0.858320785819E+03   -0.80833E-04   -0.28544E-04  2880   0.113E-01    0.389E-02
DAV:   8    -0.858320779971E+03    0.58476E-05   -0.27967E-05  1720   0.725E-02
   1 F= -.85832078E+03 E0= -.85832078E+03  d E =-.114708E-31

  FREE ENERGIE OF THE ION-ELECTRON SYSTEM (eV)
  ---------------------------------------------------
  free  energy   TOTEN  =      -858.32077997 eV

  energy  without entropy=     -858.32077997  energy(sigma->0) =     -858.32077997

 dipolmoment           0.000000      0.000000      0.095084 electrons x Angstroem

 POSITION                                       TOTAL-FORCE (eV/Angst)
 -----------------------------------------------------------------------------------
     -1.09580      3.85063     21.85395        -0.057968      0.037221      0.030826
      7.01803      1.90145     22.08616        -0.001709     -0.025269      0.018189
     -0.93763      4.68950     21.39936         0.091600     -0.101566      0.047091
      4.31737      7.36852     10.40386         0.007260      0.097614      0.009166
      0.23840      4.89324     10.14725         0.068508      0.004095     -0.035562
      5.34354      4.06055     10.31572        -0.015119     -0.040327     -0.006806
     -0.80305      8.17106     10.19993        -0.011138      0.059385      0.017384
      0.61723      2.25799     10.67594        -0.077404     -0.022272     -0.115389
      5.97782      1.49822     11.43464         0.046349     -0.005543     -0.049604
     -1.39037      5.89298     12.00513        -0.002719     -0.011001     -0.018673
      1.85782      0.23386     12.89385        -0.000131      0.002966     -0.008657
      0.79954      4.60509     12.89163        -0.017284      0.014626     -0.042556
     -0.00464      2.03573     13.19808         0.047540      0.017690     -0.040468
      4.44655      7.76371     13.34926        -0.003883      0.013314     -0.051038
      5.62049      3.76837     13.40357         0.050693      0.017089     -0.039382
      1.79000      4.91921     18.12046        -0.002896      0.088688      0.073363
      3.00886      0.55970     18.12591        -0.289148     -0.026227      0.263523
      0.74908      2.24126     18.31282         0.019663     -0.129656      0.441192
     -1.15697      4.12250     18.57566         0.211111      0.056132      0.223795
     -2.25027      8.05664     18.61074         0.281827      0.121590      0.121606
     -0.01150      6.33322     19.54116         0.041530      0.033853      0.010871
      2.72208      2.72210     20.02989        -0.250231     -0.052194      0.056899
      0.23269      2.16359     21.07502         0.267714      0.027320     -0.229940
     -1.77580      7.91714     21.33439         0.127566      0.158029     -0.103863
      3.39037      0.28361     20.98500        -0.219717      0.014799     -0.070518
      6.20380      2.00212     22.59032         0.016205     -0.022628      0.091516
      1.89598      5.40376     21.22230        -0.118436     -0.139225     -0.080256
      6.02383      6.15772      8.56471        -0.000731      0.000498     -0.010526
      1.66443      7.16509     11.67311         0.003942     -0.014337      0.053290
      3.15437      2.89212     11.91291        -0.010670     -0.010542      0.057582
      0.98387      0.18297     15.74564        -0.027046      0.004752      0.010342
     -0.16039      4.10959     15.74837         0.040304      0.006554      0.063828
      5.55603      1.43026     19.47820         0.029315      0.017425     -0.099450
      4.44729      5.67104     19.80782         0.094697      0.021233     -0.057593
      0.25041      6.89902     23.02563        -0.034810     -0.020485     -0.047907
      0.06528      0.36386     11.68840         0.019538     -0.143579      0.121318
     -0.83450      3.91569     11.70198        -0.094426      0.040000      0.139791
      5.13917      1.25750     14.88800         0.044814      0.011310      0.073266
      4.00153      5.49734     14.90554         0.004418     -0.000554      0.013769
      2.22069      7.21348     16.59988        -0.004596     -0.169238     -0.038023
      3.51117      3.08173     16.60965        -0.115787      0.104460     -0.089557
      0.54672      4.39423     19.88097        -0.149040      0.216087     -0.350649
      1.64269      0.80942     19.79931        -0.009705     -0.252090     -0.352189
 -----------------------------------------------------------------------------------
    total drift:                               -0.000355      0.010412     -0.024689
```

So E = −858.3208 − (−843.2100) − (−15.0644) = −0.046 eV, against PET-MAD's −0.098. The largest force on the molecule's atoms is 0.14 eV/Å.

## Result

| Molecule | PET-MAD (eV) | DFT at that geometry, where checked (eV) | Closest contacts (Å) |
| --- | --- | --- | --- |
| H₂O | −0.68 | −0.68 | H–F 1.88, O–F 2.81 |
| CO₂ | −0.53 | −0.39 | C–F 2.73, O–F 2.89 |
| NH₃ | −0.40 | −0.42 | H–F 1.89, N–F 2.85 |
| CO | −0.19 |  | C–F 2.73, O–F 3.01 |
| H₂O, split | −0.10 | −0.05 | H–F 0.96, O–Po 2.14 |

DFT differs from PET-MAD by 0.00, +0.13, −0.02 and +0.05 eV. The largest in size, 0.13 eV, is taken as PET-MAD's error bar for the molecules that were checked.

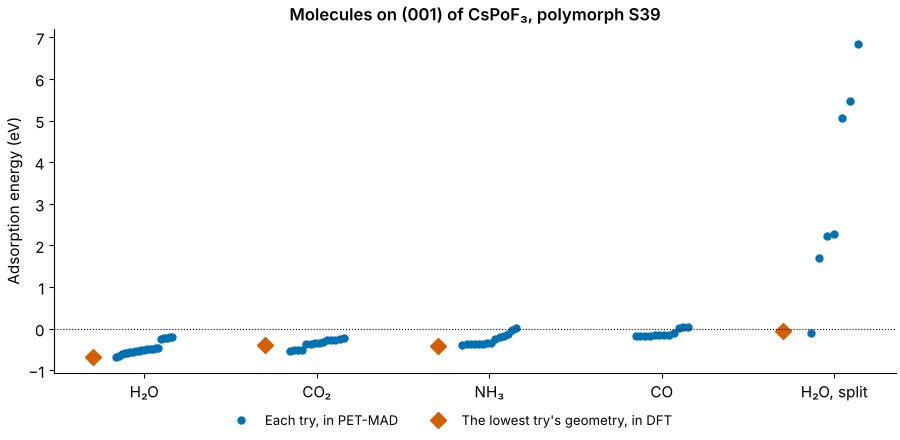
The adsorption energy at the end of each try that counts. Below zero the molecule is bound.

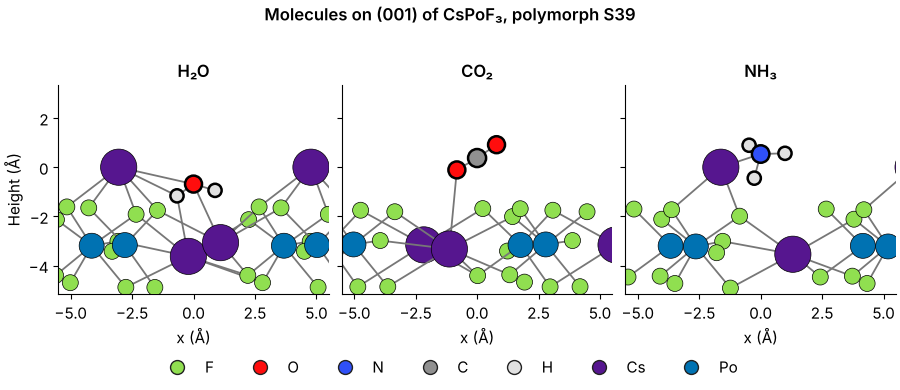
The geometries of the most strongly bound molecules in PET-MAD, seen along y, with a slice of the slab 7.2 Å deep. The molecule's atoms have heavy outlines and are drawn in front, and heights are from the face's outermost atom, which can lie outside the slice.

## Limits

These are static energies at 0 K for one molecule in each cell, with no zero-point energy or entropy. No barrier to splitting was calculated, and a search from random starts can miss the lowest site. Molecules with a spin, such as O₂, were left out, as PET-MAD has none. CO₂ was only started straight, and its lowest try stayed nearly so. Bent and bonded to the face, it might bind far more strongly. Under H₂O, split, an atom of the face moves 2.9 Å. Spin–orbit coupling is left out, though it is strong in Po.
